# Surface energies, cleavage and equilibrium shape: Zn3Ga8Co, polymorph F2

Zn3Ga8Co is treated as an alloy, with no charges.

## Set-up

The slabs are cut from F2-183, the ordering of polymorph F2 that stands for the most weight at 300 K, 85%. Miller indices refer to the conventional P1 cell with a = 6.412, b = 10.846 and c = 12.092 Å, α = 69.4°, β = 84.6° and γ = 87.5°.

A face's energy γ is what it costs to make a unit of its area, found from a slab with two faces: γ = (E_slab − N e_crystal)/2A, where the slab has N atoms and A is the area of one side. It sets which faces a crystal shows, where it cleaves, and how much small particles or thin films pay for their surface.

The many faces and cuts are ranked first in PET-MAD, an open machine-learned potential trained on r²SCAN, with the D3 dispersion correction added. The faces tried are the lattice's densest planes and those whose planes of atoms lie furthest apart. Each is cut between every two planes of atoms, through a plane whose atoms can be shared between the two sides, and along the path that breaks the weakest bonds, which needn't be flat. Every slab has the crystal's own composition. The lowest cuts are relaxed with their middle held, first in their own symmetry and then after a random shake of 0.1 Å.

## The ranking in PET-MAD

| Face | Spacing of lattice planes (Å) | Widest empty space between planes of atoms (Å) | Faces of its kind, with their opposites |
| --- | --- | --- | --- |
| (001) | 11.28 | 1.41 | 2 |
| (010) | 10.15 | 0.49 | 2 |
| (011) | 9.34 | 0.48 | 2 |
| (0 1 −1) | 6.50 | 0.52 | 2 |
| (100) | 6.38 | 0.33 | 2 |
| (012) | 5.88 | 0.38 | 2 |
| (101) | 5.76 | 0.35 | 2 |
| (111) | 5.48 | 0.65 | 2 |
| (110) | 5.43 | 0.78 | 2 |
| (021) | 5.39 | 0.56 | 2 |
| (−1 3 1) | 3.09 | 1.02 | 2 |
| (221) | 2.81 | 0.72 | 2 |
| (2 2 −1) | 2.50 | 0.71 | 2 |

For the cuts that were relaxed the program returned the following, with energies in J/m². Each relaxation has at most 90 steps, and a shake is kept only if it gains over 0.02 J/m² and 4%. A result is rejected if an atom moves over 3 Å, atoms come too close, the slab swells by 2.4 Å or its surface energy falls below −0.03 J/m², which may also drop a real reconstruction. Broken bonds are counted for one surface cell, whose area is given. A bond's cutoff is put in the widest gap among that pair's distances in the crystal, between 1.15 and 1.4 times the shortest, which gives 2.93 Å for Co–Ga, 3.15 Å for Co–Zn, 3.27 Å for Ga–Ga, 3.36 Å for Ga–Zn and 3.04 Å for Zn–Zn.

| Face | Atoms | Area (Å²) | Like sides | Broken bonds | Largest move (Å) | As cut | Relaxed | Shaken |
| --- | --- | --- | --- | --- | --- | --- | --- | --- |
| (001) | 48 | 69.5 | no | 8 Ga–Zn, 1 Zn–Zn, 11 Ga–Ga, 2 Co–Ga | 1.72 | 1.230 | 1.050 | 1.050 |
| (110) | 96 | 144.2 | no | 27 Ga–Ga, 24 Ga–Zn, 1 Co–Ga, 2 Zn–Zn | 1.58 | 1.329 | 1.065 | 1.065 |
| (001) | 96 | 139.0 | no | 18 Ga–Zn, 24 Ga–Ga, 2 Co–Ga, 2 Zn–Zn | 2.04 | 1.244 | 1.068 | 1.068 |
| (001) | 48 | 69.5 | no | 9 Ga–Zn, 12 Ga–Ga, 1 Co–Ga, 1 Zn–Zn | 2.04 | 1.244 | 1.068 | 1.068 |
| (110) | 96 | 144.2 | no | 27 Ga–Ga, 2 Co–Ga, 24 Ga–Zn, 2 Zn–Zn | 1.70 | 1.322 | 1.079 | 1.079 |
| (110) | 96 | 144.2 | no | 24 Ga–Zn, 2 Zn–Zn, 27 Ga–Ga, 2 Co–Ga | 1.73 | 1.318 | 1.084 | 1.084 |
| (001) | 96 | 139.0 | no | 17 Ga–Zn, 2 Co–Ga, 24 Ga–Ga, 2 Zn–Zn | 2.16 | 1.245 | 1.085 | 1.074 |
| (001) | 48 | 69.5 | no | 9 Ga–Zn, 13 Ga–Ga, 1 Zn–Zn | 2.20 | 1.260 | 1.139 | 1.087 |
| (110) | 96 | 144.2 | no | 27 Ga–Ga, 24 Ga–Zn, 2 Co–Ga, 2 Zn–Zn | 1.33 | 1.316 | 1.120 | 1.120 |
| (011) | 48 | 83.9 | no | 17 Ga–Ga, 11 Ga–Zn, 2 Co–Ga, 2 Zn–Zn | 1.43 | 1.306 | 1.127 | 1.127 |
| (011) | 48 | 83.9 | no | 18 Ga–Ga, 2 Co–Ga, 10 Ga–Zn, 2 Zn–Zn | 1.83 | 1.294 | 1.138 | 1.138 |
| (111) | 96 | 143.0 | no | 31 Ga–Ga, 22 Ga–Zn, 4 Co–Ga, 1 Zn–Zn | 2.13 | 1.376 | 1.140 | 1.139 |
| (0 1 −1) | 96 | 120.6 | no | 16 Ga–Zn, 22 Ga–Ga, 3 Co–Ga, 3 Co–Zn, 2 Zn–Zn | 1.26 | 1.398 | 1.140 | 1.140 |
| (0 1 −1) | 192 | 241.1 | no | 31 Ga–Zn, 45 Ga–Ga, 6 Co–Ga, 6 Co–Zn, 4 Zn–Zn | 2.17 | 1.397 | 1.153 | 1.151 |
| (100) | 96 | 122.8 | no | 15 Ga–Zn, 6 Co–Ga, 25 Ga–Ga, 1 Co–Zn, 4 Zn–Zn | 1.39 | 1.366 | 1.154 | 1.155 |
| (100) | 96 | 122.8 | no | 20 Ga–Zn, 2 Zn–Zn, 21 Ga–Ga, 6 Co–Ga, 1 Co–Zn | 1.41 | 1.377 | 1.156 | 1.156 |
| (111) | 96 | 143.0 | no | 32 Ga–Ga, 19 Ga–Zn, 1 Co–Ga, 1 Zn–Zn | 1.80 | 1.400 | 1.157 | 1.157 |
| (011) | 96 | 167.8 | no | 21 Ga–Zn, 3 Co–Ga, 35 Ga–Ga, 4 Zn–Zn | 1.99 | 1.304 | 1.158 | 1.158 |
| (012) | 96 | 133.3 | no | 16 Ga–Zn, 3 Zn–Zn, 25 Ga–Ga, 5 Co–Ga, 2 Co–Zn | 2.48 | 1.391 | 1.161 | 1.161 |
| (100) | 192 | 245.5 | no | 7 Zn–Zn, 29 Ga–Zn, 12 Co–Ga, 50 Ga–Ga, 2 Co–Zn | 2.23 | 1.377 | 1.162 | 1.162 |
| (010) | 48 | 77.2 | no | 9 Ga–Zn, 1 Co–Zn, 1 Co–Ga, 16 Ga–Ga | 1.43 | 1.383 | 1.163 | 1.163 |
| (111) | 96 | 143.0 | no | 30 Ga–Ga, 2 Co–Ga, 21 Ga–Zn, 1 Zn–Zn | 2.42 | 1.374 | 1.163 | 1.163 |
| (111) | 96 | 143.0 | no | 32 Ga–Ga, 19 Ga–Zn, 2 Co–Ga, 1 Zn–Zn | 2.31 | 1.369 | 1.163 | 1.163 |
| (111) | 96 | 143.0 | no | 30 Ga–Ga, 21 Ga–Zn, 3 Co–Ga, 1 Zn–Zn | 1.71 | 1.364 | 1.167 | 1.167 |
| (012) | 192 | 266.6 | no | 48 Ga–Ga, 34 Ga–Zn, 10 Co–Ga, 6 Zn–Zn, 4 Co–Zn | 2.50 | 1.391 | 1.168 | 1.168 |
| (011) | 96 | 167.8 | no | 21 Ga–Zn, 3 Co–Ga, 35 Ga–Ga, 4 Zn–Zn | 1.83 | 1.305 | 1.168 | 1.168 |
| (2 2 −1) | 192 | 313.7 | no | 52 Ga–Ga, 15 Co–Ga, 39 Ga–Zn, 5 Co–Zn, 6 Zn–Zn | 1.23 | 1.324 | 1.169 | 1.169 |
| (2 2 −1) | 192 | 313.7 | no | 50 Ga–Ga, 9 Co–Ga, 47 Ga–Zn, 5 Zn–Zn, 3 Co–Zn | 1.61 | 1.342 | 1.169 | 1.169 |
| (0 1 −1) | 192 | 241.1 | no | 31 Ga–Zn, 45 Ga–Ga, 6 Co–Ga, 6 Co–Zn, 4 Zn–Zn | 1.67 | 1.398 | 1.169 | 1.169 |
| (111) | 96 | 143.0 | no | 32 Ga–Ga, 2 Co–Ga, 19 Ga–Zn, 1 Zn–Zn | 2.19 | 1.374 | 1.170 | 1.163 |
| (100) | 96 | 122.8 | no | 3 Zn–Zn, 14 Ga–Zn, 6 Co–Ga, 25 Ga–Ga, 1 Co–Zn | 2.24 | 1.387 | 1.170 | 1.170 |
| (012) | 192 | 266.6 | no | 48 Ga–Ga, 34 Ga–Zn, 10 Co–Ga, 6 Zn–Zn, 4 Co–Zn | 2.48 | 1.391 | 1.172 | 1.148 |
| (110) | 96 | 144.2 | no | 23 Ga–Ga, 6 Co–Ga, 21 Ga–Zn, 2 Co–Zn, 3 Zn–Zn | 0.93 | 1.316 | 1.175 | 1.175 |
| (100) | 96 | 122.8 | no | 24 Ga–Ga, 15 Ga–Zn, 6 Co–Ga, 2 Co–Zn, 2 Zn–Zn | 1.41 | 1.389 | 1.179 | 1.179 |
| (0 1 −1) | 96 | 120.6 | no | 16 Ga–Zn, 22 Ga–Ga, 3 Co–Ga, 3 Co–Zn, 2 Zn–Zn | 1.21 | 1.390 | 1.181 | 1.181 |
| (110) | 96 | 144.2 | no | 19 Ga–Zn, 2 Co–Zn, 3 Zn–Zn, 25 Ga–Ga, 5 Co–Ga | 2.34 | 1.345 | 1.181 (cut to 40 steps, as more were rejected) | rejected |
| (021) | 192 | 291.0 | no | 49 Ga–Ga, 33 Ga–Zn, 10 Co–Ga, 4 Co–Zn, 4 Zn–Zn | 1.21 | 1.368 | 1.192 | 1.192 |
| (0 1 −1) | 96 | 120.6 | no | 18 Ga–Zn, 27 Ga–Ga, 1 Co–Ga, 1 Zn–Zn, 1 Co–Zn | 2.70 | 1.476 | 1.193 | 1.188 |
| (010) | 48 | 77.2 | no | 10 Ga–Zn, 1 Co–Ga, 16 Ga–Ga | 1.90 | 1.410 | 1.193 | 1.193 |
| (012) | 96 | 133.3 | no | 21 Ga–Ga, 21 Ga–Zn, 5 Co–Ga, 2 Co–Zn, 1 Zn–Zn | 1.21 | 1.390 | 1.193 | 1.193 |
| (010) | 48 | 77.2 | no | 10 Ga–Zn, 2 Co–Zn, 12 Ga–Ga, 2 Co–Ga, 1 Zn–Zn | 1.37 | 1.384 | 1.195 | 1.195 |
| (021) | 96 | 145.5 | no | 24 Ga–Ga, 19 Ga–Zn, 4 Co–Ga, 2 Co–Zn, 2 Zn–Zn | 1.65 | 1.367 | 1.198 | 1.198 |
| (021) | 192 | 291.0 | no | 48 Ga–Ga, 38 Ga–Zn, 8 Co–Ga, 4 Co–Zn, 4 Zn–Zn | 1.65 | 1.367 | 1.198 | 1.198 |
| (010) | 96 | 154.4 | no | 21 Ga–Zn, 3 Co–Zn, 24 Ga–Ga, 4 Co–Ga, 2 Zn–Zn | 1.94 | 1.401 | 1.200 | 1.200 |
| (−1 3 1) | 144 | 253.7 | no | 33 Ga–Zn, 39 Ga–Ga, 7 Co–Ga, 4 Zn–Zn, 5 Co–Zn | 1.73 | 1.371 | 1.200 | 1.200 |
| (010) | 96 | 154.4 | no | 21 Ga–Zn, 3 Co–Zn, 24 Ga–Ga, 4 Co–Ga, 2 Zn–Zn | 1.95 | 1.401 | 1.203 | 1.203 |
| (021) | 96 | 145.5 | no | 26 Ga–Ga, 17 Ga–Zn, 4 Co–Ga, 2 Co–Zn, 2 Zn–Zn | 0.91 | 1.356 | 1.204 | 1.204 |
| (221) | 192 | 278.8 | no | 6 Zn–Zn, 36 Ga–Zn, 53 Ga–Ga, 12 Co–Ga, 4 Co–Zn | 1.69 | 1.364 | 1.205 | 1.205 |
| (012) | 96 | 133.3 | no | 18 Ga–Zn, 3 Zn–Zn, 24 Ga–Ga, 4 Co–Ga, 2 Co–Zn | 1.11 | 1.379 | 1.207 | 1.207 |
| (0 1 −1) | 96 | 120.6 | no | 15 Ga–Zn, 26 Ga–Ga, 1 Zn–Zn, 1 Co–Zn, 3 Co–Ga | 1.76 | 1.411 | 1.213 | 1.212 |
| (011) | 48 | 83.9 | no | 17 Ga–Ga, 11 Ga–Zn, 1 Co–Ga, 2 Zn–Zn | 0.86 | 1.313 | 1.213 | 1.213 |
| (221) | 192 | 278.8 | no | 50 Ga–Ga, 40 Ga–Zn, 14 Co–Ga, 4 Zn–Zn, 2 Co–Zn | 1.25 | 1.358 | 1.215 | 1.215 |
| (101) | 192 | 271.9 | no | 34 Ga–Zn, 10 Zn–Zn, 8 Co–Ga, 48 Ga–Ga, 6 Co–Zn | 1.60 | 1.435 | 1.217 | 1.217 |
| (101) | 96 | 135.9 | no | 4 Zn–Zn, 23 Ga–Zn, 17 Ga–Ga, 4 Co–Ga, 3 Co–Zn | 1.30 | 1.428 | 1.219 | 1.219 |
| (101) | 96 | 135.9 | no | 17 Ga–Zn, 4 Co–Ga, 24 Ga–Ga, 3 Co–Zn, 4 Zn–Zn | 1.14 | 1.414 | 1.220 | 1.220 |
| (221) | 192 | 278.8 | no | 59 Ga–Ga, 43 Ga–Zn, 4 Co–Ga, 3 Zn–Zn | 2.14 | 1.382 | 1.221 | 1.201 |
| (101) | 192 | 271.9 | no | 7 Zn–Zn, 47 Ga–Zn, 5 Co–Zn, 34 Ga–Ga, 8 Co–Ga | 2.43 | 1.436 | 1.224 | 1.222 |
| (−1 3 1) | 144 | 253.7 | no | 42 Ga–Ga, 30 Ga–Zn, 11 Co–Ga, 4 Zn–Zn, 1 Co–Zn | 1.17 | 1.398 | 1.226 | 1.226 |
| (100) | 96 | 122.8 | no | 14 Ga–Zn, 25 Ga–Ga, 7 Co–Ga, 2 Zn–Zn | 1.12 | 1.385 | 1.230 | 1.230 |
| (012) | 96 | 133.3 | no | 17 Ga–Zn, 2 Co–Ga, 29 Ga–Ga, 3 Zn–Zn, 1 Co–Zn | 1.26 | 1.435 | 1.234 | 1.234 |
| (021) | 96 | 145.5 | no | 29 Ga–Ga, 16 Ga–Zn, 5 Co–Ga, 1 Co–Zn, 2 Zn–Zn | 1.64 | 1.416 | 1.263 | 1.260 |
| (−1 3 1) | 144 | 253.7 | no | 51 Ga–Ga, 7 Co–Ga, 29 Ga–Zn, 4 Co–Zn, 3 Zn–Zn | 1.83 | 1.451 | 1.280 | 1.280 |
| (101) | 96 | 135.9 | no | 31 Ga–Ga, 3 Co–Ga, 18 Ga–Zn, 1 Zn–Zn | 1.82 | 1.482 | 1.287 | 1.287 |
| (101) | 96 | 135.9 | no | 27 Ga–Ga, 14 Ga–Zn, 6 Co–Ga, 1 Zn–Zn, 1 Co–Zn | 1.43 | 1.505 | 1.300 | 1.300 |

A face's best cut is its lowest, though a tie within 5% goes to one with like sides, and then to the one with fewest atoms. The whole ranking took 21.4 core-hours.

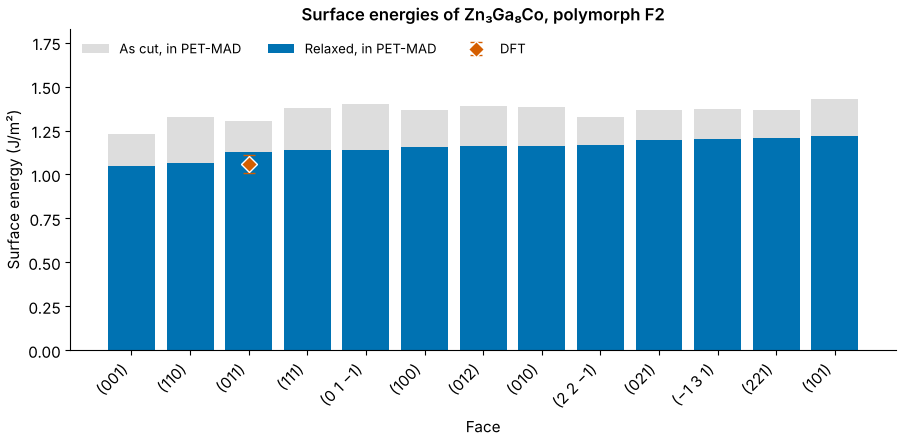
The energy of each face's best cut, before and after relaxing in PET-MAD, and in DFT for the faces that were run there, with their numerical errors where those are larger than the markers.

## The equilibrium shape

By Wulff's construction, the shape of least surface energy for its volume has each face at a distance from the centre in proportion to its γ. A face whose plane lies outside the others' doesn't appear. Where a slab's sides differ, both get their mean energy.

| Face | γ (J/m²) | Share of the area |
| --- | --- | --- |
| (001) | 1.050 | 17% |
| (110) | 1.065 | 12% |
| (011) | 1.127 | 10% |
| (111) | 1.140 | 8% |
| (0 1 −1) | 1.140 | 8% |
| (100) | 1.154 | 10% |
| (012) | 1.161 | 6% |
| (010) | 1.163 | 7% |
| (2 2 −1) | 1.169 | 2% |
| (021) | 1.198 | 3% |
| (−1 3 1) | 1.200 | 10% |
| (221) | 1.205 | none |
| (101) | 1.219 | 7% |

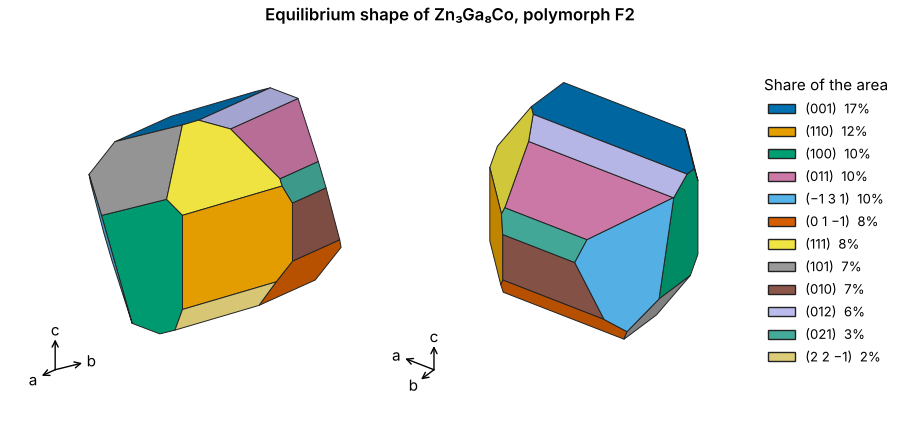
The equilibrium shape by Wulff's construction from PET-MAD's surface energies, seen from two directions. Faces that symmetry makes equal share a colour with their opposites, and the arrows are the cell's edges.

The mean over the area is Σ share × γ = 1.132 J/m², and the faces' spread about it is 5% of that. With the distances in units of γ, the shape has an area of 20.44 and a volume of 7.717, so its shape factor A/V^(2/3) is 5.23, against (36π)^(1/3) = 4.84 for a sphere. The crystal has 16.33 Å³ an atom, so a particle whose volume is that of a cube of side L has a surface energy per atom of 70.68 meV/Å² × 5.23 × 16.33 Å³/L, which is 121 meV for 5 nm, 30 meV for 20 nm and 6 meV for 100 nm.

## Slabs in DFT

The face (011) is calculated in r²SCAN+rVV10, in VASP with a 600 eV cutoff. As it is calculated here, without spin or U, the crystal is a metal, so its levels are smeared by a Gaussian of 0.1 eV, and the energies used are energy(sigma->0). Each run starts from PET-MAD's slab. After each DFT point, the next geometry is the least of PET-MAD's energy with its slope corrected to DFT's forces, within 0.2 Å.

### The (011) face

The slab has 48 atoms in 1 repeat of the crystal, and as cut is 8.9 Å thick between its outermost atoms, with 14.0 Å of vacuum. Its surface cell is 6.412 by 13.099 Å at 92.9°, with an area of 83.88 Å², and its k-mesh is 5×3×1. The cut breaks 17 Ga–Ga bonds, 11 Ga–Zn bonds, 2 Co–Ga bonds and 2 Zn–Zn bonds in each surface cell. For speed the projectors are applied in real space, here and in the crystal's run. Its two sides differ, so a dipole correction is applied, and the energy is the mean of the two. The 20 atoms nearest the middle are held.

The crystal itself is calculated first, in a cell with the same surface vectors and a 5×3×4 mesh, so that errors of the mesh cancel. VASP printed:

```
  FREE ENERGIE OF THE ION-ELECTRON SYSTEM (eV)
  ---------------------------------------------------
  free  energy   TOTEN  =      -510.69746396 eV

  energy  without entropy=     -510.63376574  energy(sigma->0) =     -510.66561485

 POSITION                                       TOTAL-FORCE (eV/Angst)
 -----------------------------------------------------------------------------------
      5.91411      4.93695      2.15954         0.005828      0.000709     -0.032276
      0.36157     13.61336      1.57434        -0.070823      0.000634      0.023375
      3.01090      7.68407      6.80223        -0.004387     -0.001331      0.010090
      3.68275     16.38934      6.24561         0.026246     -0.040338     -0.001338
      0.58219     11.59060      3.13819         0.009032     -0.018320     -0.015153
      0.82113      9.03781      0.33302         0.015091      0.001737     -0.002611
      6.27902      6.98224      3.62122        -0.020249      0.027775      0.011484
      4.63142     13.21609      2.89001        -0.018619     -0.019677      0.016373
      3.97132     16.76129      8.68177        -0.012605      0.028261      0.009681
      4.09502     14.33959      7.65120        -0.007505     -0.019187     -0.001015
      4.25373     11.89560      5.21179         0.027079     -0.009759     -0.021822
      2.44058     12.14837      7.97118         0.013838      0.016482      0.021631
      3.26422      9.67910      8.33057        -0.010321      0.012421      0.016537
      1.75066     12.37580      5.52171         0.008089     -0.050610      0.025095
      0.83753      8.79126      7.32938        -0.029689      0.014126     -0.002690
      5.85213     15.27648      5.86026         0.020486     -0.017366     -0.014179
      0.02667     11.57463      0.24166         0.009266     -0.040163     -0.028529
      5.67232      7.01727      0.81921         0.019896      0.009862     -0.002057
      5.47865      9.47010      3.41023        -0.023983     -0.006838      0.044212
      4.72850      9.63680      0.90467         0.037017     -0.018269      0.030614
      3.31069     10.80027      3.10733         0.001645     -0.006417      0.038764
      2.63509      7.37761      4.42292         0.026383     -0.019387     -0.070069
      1.61320      5.31520      0.90914         0.021693      0.004339      0.003004
      2.95670      7.75905      0.74917        -0.036565     -0.009562     -0.017081
      3.81779      6.14150      2.59979        -0.047118      0.027281      0.029387
      1.53768      9.00261      2.79267        -0.019282     -0.001109      0.002460
      3.77883      3.77240      1.47585        -0.030850      0.010276      0.002552
      5.36529      0.45274      0.29807         0.024218     -0.028095      0.028757
      3.10737      1.65016      2.40417         0.021827      0.009099      0.017321
      3.66120      5.48080      6.56199         0.005518      0.001947     -0.006048
      1.47044      4.99614      3.54578         0.040751      0.028439     -0.033639
      5.18916      4.11458      4.23864        -0.010672      0.024637     -0.002505
      2.45652     12.40244      1.27772         0.031833     -0.004675      0.008419
      3.48291     14.33133      4.90421         0.016114      0.018277     -0.029027
      2.62662      9.85436      5.71762         0.002332      0.018020     -0.026324
      1.62221     15.99951      7.50292        -0.032956     -0.019579      0.028878
      0.41117     13.54460      7.45618         0.002367     -0.020635      0.047794
      6.04698      9.99611      9.10081         0.012524     -0.018786     -0.018571
      5.13536      8.06851      5.64409         0.023854      0.022174     -0.032245
     -0.05064     10.55295      5.65482        -0.030023     -0.024494     -0.023727
      4.94920     11.78653      7.66837        -0.027121      0.012815     -0.005452
      0.86544      6.51543      6.11981        -0.025469      0.000597      0.000964
      2.38127      3.21675      4.87322        -0.005048      0.005643     -0.008752
      6.45601      4.44042      7.05852         0.013473     -0.004777      0.014070
      0.21145      2.70616      1.89347         0.025446      0.011641     -0.013056
      4.94007      7.69515      8.25367        -0.016886      0.039220     -0.037433
      2.17782      6.94753      8.88325         0.014373      0.004784      0.010054
      0.51303     14.00758      4.02454         0.003953      0.048181      0.004081
 -----------------------------------------------------------------------------------
    total drift:                               -0.038478      0.008225     -0.016178
```

Its 48 atoms have −510.6656 eV, or −10.63887 eV each, and its largest force is 0.077 eV/Å. Those leftover forces are taken off the slab's, and the work that they do is added back to its energy, so that only the face moves the atoms.

The slab's point 1:

```
       N       E                     dE             d eps       ncg     rms          rms(c)
DAV:   1    -0.499656798267E+03   -0.49966E+03   -0.13982E-05  3765   0.123E-01    0.152E-01
DAV:   2    -0.499656748857E+03    0.49410E-04   -0.86464E-05  5925   0.279E-01    0.128E-01
DAV:   3    -0.499656762968E+03   -0.14111E-04   -0.14780E-04  5655   0.315E-01    0.138E-01
DAV:   4    -0.499656617735E+03    0.14523E-03   -0.18537E-04  7035   0.377E-01    0.289E-02
DAV:   5    -0.499656620618E+03   -0.28831E-05   -0.83403E-05  5985   0.144E-01
   1 F= -.49965662E+03 E0= -.49961408E+03  d E =-.850795E-01

  FREE ENERGIE OF THE ION-ELECTRON SYSTEM (eV)
  ---------------------------------------------------
  free  energy   TOTEN  =      -499.65662062 eV

  energy  without entropy=     -499.57154114  energy(sigma->0) =     -499.61408088

 dipolmoment           0.000000      0.000000      0.002024 electrons x Angstroem

 POSITION                                       TOTAL-FORCE (eV/Angst)
 -----------------------------------------------------------------------------------
      4.30656      3.32729      9.21855         0.042130     -0.067962     -0.163869
      3.01090      7.68407      9.78769        -0.277183     -0.190414     -0.036004
      1.47470      6.01699     13.87198         0.014512     -0.014531      0.072594
      0.05659     10.52124     14.43303        -0.115795      0.095653     -0.176510
      4.13541     11.61229      8.11767        -0.034497     -0.040819     -0.068643
      1.82561     12.33402      8.42449         0.037705     -0.094025      0.012506
      0.09954      2.50031      8.38249         0.009852     -0.035513     -0.068227
      0.83753      8.79126     10.31484         0.098593     -0.158803     -0.037429
      4.74946      1.25690     10.63666         0.098781      0.265843      0.309950
      2.44058     12.14837     10.95664         0.136466     -0.050306     -0.057592
      3.26422      9.67910     11.31604         0.007960     -0.067534      0.114676
      4.62576      3.67860     11.66723         0.063526     -0.112159      0.073587
      1.95123      1.44463     12.66095         0.017390      0.046200      0.153844
      5.96631      5.16752     15.11793         0.029153     -0.083561      0.022016
      1.81138      3.95006     15.28665         0.001226      0.001388     -0.064799
      0.01798     12.71159     15.80822        -0.038115     -0.104612     -0.006175
      0.28822      0.07878      7.76097        -0.066037     -0.086397      0.095925
      5.35438      5.00935      7.68038        -0.011219     -0.020162     -0.053331
      3.10140      6.39577      7.48381        -0.058556     -0.125938     -0.032156
      2.30889      3.63537      7.86137         0.041762     -0.002896     -0.059836
      4.12577      1.21496      8.11207        -0.087887      0.025151     -0.010449
      5.08658      8.05025      8.54940         0.003866      0.066509     -0.125004
     -0.06302     10.45203      8.48120        -0.195499      0.135614     -0.005098
      2.60368      9.75119      8.66676         0.158830      0.131530     -0.007949
      0.89562      6.55698      8.95923         0.063588      0.033593     -0.003625
      3.57662      5.42368      9.97419        -0.015225     -0.062389      0.153872
      0.04418      4.44042     10.04399         0.230928      0.017603      0.376668
      1.06561      0.46190     10.44165         0.105603      0.161757     -0.283760
      2.27665      2.91682     10.48839        -0.198494     -0.285231     -0.093555
      4.94920     11.78653     10.65383        -0.074916      0.143266     -0.248433
      4.94007      7.69515     11.23913         0.009673      0.311794     -0.124978
      2.17782      6.94753     11.86871        -0.190069     -0.024451      0.012428
     -0.36484      9.99611     12.08628         0.057433     -0.026604      0.205627
      1.15677      3.98145     12.56959         0.141249      0.041713     -0.190898
      5.84095      5.94225     12.62600        -0.011384      0.222760      0.038027
      4.08680      0.16587     13.07710         0.016455     -0.102691      0.391524
     -0.26384     12.50678     13.14714        -0.172251      0.215747     -0.362454
      5.85860      2.04362     13.23261        -0.152415     -0.007965      0.249724
      2.08886     10.80471     13.23707         0.303548     -0.242711     -0.172904
      3.66194      4.82345     13.70475        -0.085279     -0.010403      0.145871
      4.39097      9.29930     13.98567         0.071298      0.069098      0.144774
      0.65862      8.20842     14.39334         0.078809     -0.033956      0.111515
      3.31777      7.21557     14.57494        -0.077957     -0.017559     -0.107669
      4.26496     11.61038     15.12352         0.053585     -0.046307      0.014850
      2.75277      1.10591     15.30896         0.005737     -0.001744     -0.034929
      4.36979      3.04359     15.48831         0.097330      0.043685     -0.064471
      0.21339      2.10103     15.84902        -0.126068      0.101996      0.011688
      1.92614     11.04123     15.84505        -0.008141     -0.013256     -0.050921
 -----------------------------------------------------------------------------------
    total drift:                               -0.015186     -0.049481     -0.021859
```

The whole job in r²SCAN+rVV10, with the crystal's run, took 268 minutes on a machine with 60 CPU cores. For each point the relaxation's driver returned the following. Its force is the largest on a free atom, after the crystal's are taken off.

| Point | Energy (eV) | Work added back (eV) | Largest force (eV/Å) | Surface energy (J/m²) | Expected further fall (J/m²) | Electronic cycles |
| --- | --- | --- | --- | --- | --- | --- |
| 1 | −499.6141 | 0.0308 | 0.229 | 1.0584 | 0.0075 | 5 |

At the lowest point, γ = (E_slab + W − N e_crystal)/2A = (−499.6141 + (0.0308) − 48 × (−10.63887))/(2 × 83.88) = 0.06606 eV/Å², or 1.058 J/m². PET-MAD gave 1.127. The largest force on a held atom is 0.46 eV/Å. No step was taken in DFT, so this is its energy at PET-MAD's geometry, and a step is expected to gain 0.0075 J/m².

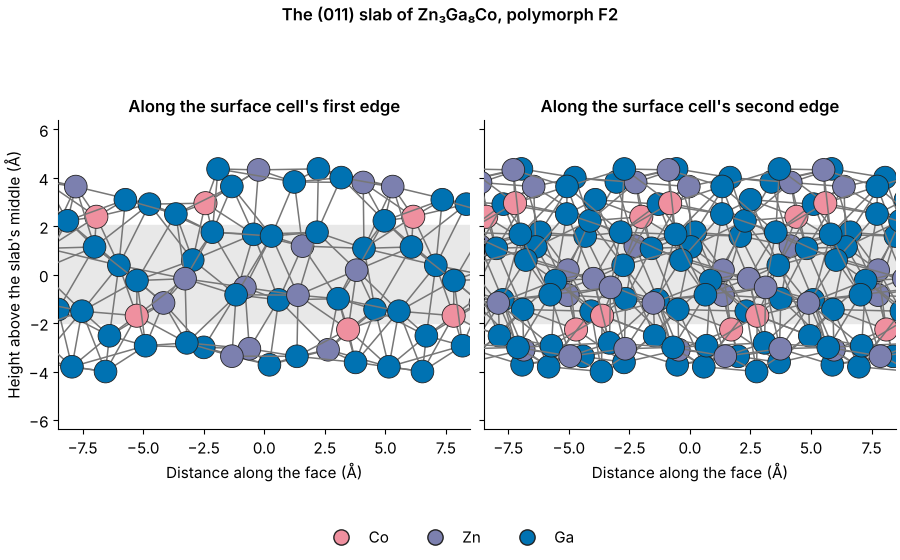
The (011) slab as PET-MAD relaxed it, seen edge on from two directions, with vacuum above and below. The grey band spans the atoms that were held where the crystal has them.

To test the thickness, the same cut is relaxed in PET-MAD with more repeats and a deeper skin of free atoms, in the cut's own symmetry. It returned:

| Atoms | Thickness (Å) | Energy (eV) | Crystal's energy per atom (eV) | γ (J/m²) |
| --- | --- | --- | --- | --- |
| 48 | 8.94 | −156.0714 | −3.497351 | 1.1270 |
| 96 | 18.28 | −324.0943 | −3.497351 | 1.1127 |
| 144 | 27.62 | −492.3422 | −3.497351 | 1.0769 |

The last repeat changes γ about as much as the one before, or more, so this test hasn't settled. The freed atoms may be relaxing as they would in the crystal, and not because of the face.

Once relaxed it has Ga and Zn outermost on top and Ga below. The atom that moved most is Ga 17, by 1.43 Å. The atoms are numbered in the order of VASP's output. In the table x and y lie in the face and z is the height above the slab's middle, all in Å. The move is from the atom's place in the crystal, and a positive outward move is away from the middle. Neighbours are counted out to the bonds' cutoffs.

| Atom | x | y | z | Move | Outward | Neighbours in the crystal, as cut and relaxed |
| --- | --- | --- | --- | --- | --- | --- |
| Co 1 | 4.307 | 3.327 | −2.261 | 0.039 | +0.013 | 9, 9, 9 |
| Co 2 | 3.011 | 7.684 | −1.692 | held |  | 9, 9, 9 |
| Co 3 | 1.475 | 6.017 | 2.392 | 0.035 | −0.030 | 9, 8, 8 |
| Co 4 | 0.057 | 10.521 | 2.953 | 0.135 | −0.054 | 9, 8, 8 |
| Zn 5 | 4.135 | 11.612 | −3.362 | 0.317 | +0.080 | 8, 5, 6 |
| Zn 6 | 1.826 | 12.334 | −3.055 | 0.119 | +0.083 | 9, 7, 7 |
| Zn 7 | 0.100 | 2.500 | −3.097 | 0.555 | +0.463 | 9, 9, 8 |
| Zn 8 | 0.838 | 8.791 | −1.165 | held |  | 9, 9, 9 |
| Zn 9 | 4.749 | 1.257 | −0.843 | held |  | 10, 10, 9 |
| Zn 10 | 2.441 | 12.148 | −0.523 | held |  | 8, 8, 8 |
| Zn 11 | 3.264 | 9.679 | −0.164 | held |  | 10, 10, 10 |
| Zn 12 | 4.626 | 3.679 | 0.188 | held |  | 9, 9, 9 |
| Zn 13 | 1.951 | 1.445 | 1.181 | held |  | 7, 7, 7 |
| Zn 14 | 5.966 | 5.168 | 3.638 | 0.509 | −0.100 | 10, 7, 8 |
| Zn 15 | 1.811 | 3.950 | 3.807 | 0.210 | −0.179 | 10, 7, 7 |
| Zn 16 | 0.018 | 12.712 | 4.329 | 0.428 | −0.141 | 10, 6, 6 |
| Ga 17 | 0.288 | 0.079 | −3.719 | 1.433 | −0.751 | 9, 4, 6 |
| Ga 18 | 5.354 | 5.009 | −3.799 | 1.018 | −0.456 | 12, 6, 7 |
| Ga 19 | 3.101 | 6.396 | −3.996 | 1.090 | −0.075 | 9, 5, 6 |
| Ga 20 | 2.309 | 3.635 | −3.618 | 0.425 | −0.003 | 9, 7, 7 |
| Ga 21 | 4.126 | 1.215 | −3.368 | 0.225 | −0.222 | 10, 8, 7 |
| Ga 22 | 5.087 | 8.050 | −2.930 | 0.096 | +0.080 | 10, 8, 8 |
| Ga 23 | −0.063 | 10.452 | −2.998 | 0.189 | +0.159 | 8, 6, 7 |
| Ga 24 | 2.604 | 9.751 | −2.813 | 0.112 | +0.036 | 11, 9, 8 |
| Ga 25 | 0.896 | 6.557 | −2.520 | 0.155 | +0.146 | 9, 7, 8 |
| Ga 26 | 3.577 | 5.424 | −1.505 | 0.439 | −0.427 | 12, 12, 11 |
| Ga 27 | 0.044 | 4.440 | −1.436 | held |  | 9, 9, 10 |
| Ga 28 | 1.066 | 0.462 | −1.038 | held |  | 8, 8, 9 |
| Ga 29 | 2.277 | 2.917 | −0.991 | held |  | 10, 10, 10 |
| Ga 30 | 4.949 | 11.787 | −0.826 | held |  | 9, 9, 9 |
| Ga 31 | 4.940 | 7.695 | −0.240 | held |  | 9, 9, 9 |
| Ga 32 | 2.178 | 6.948 | 0.389 | held |  | 12, 12, 12 |
| Ga 33 | −0.365 | 9.996 | 0.607 | held |  | 9, 9, 9 |
| Ga 34 | 1.157 | 3.981 | 1.090 | held |  | 10, 10, 11 |
| Ga 35 | 5.841 | 5.942 | 1.146 | held |  | 9, 9, 9 |
| Ga 36 | 4.087 | 0.166 | 1.598 | held |  | 9, 9, 9 |
| Ga 37 | −0.264 | 12.507 | 1.668 | held |  | 10, 10, 10 |
| Ga 38 | 5.859 | 2.044 | 1.753 | held |  | 8, 8, 8 |
| Ga 39 | 2.089 | 10.805 | 1.757 | held |  | 10, 10, 10 |
| Ga 40 | 3.662 | 4.823 | 2.225 | 0.125 | +0.099 | 9, 9, 9 |
| Ga 41 | 4.391 | 9.299 | 2.506 | 0.230 | +0.182 | 9, 8, 8 |
| Ga 42 | 0.659 | 8.208 | 2.914 | 0.175 | +0.172 | 12, 10, 9 |
| Ga 43 | 3.318 | 7.216 | 3.095 | 0.318 | −0.157 | 9, 6, 5 |
| Ga 44 | 4.265 | 11.610 | 3.644 | 0.199 | +0.196 | 9, 7, 7 |
| Ga 45 | 2.753 | 1.106 | 3.829 | 0.367 | +0.188 | 8, 6, 7 |
| Ga 46 | 4.370 | 3.044 | 4.009 | 0.186 | +0.053 | 9, 6, 6 |
| Ga 47 | 0.213 | 2.101 | 4.369 | 0.251 | +0.111 | 8, 5, 6 |
| Ga 48 | 1.926 | 11.041 | 4.365 | 0.557 | −0.029 | 9, 5, 5 |

These are the cut slab's bonds that have an atom within 2 Å of the outermost ones, with the same pairs of atoms after relaxing.

| Bond | Count | Mean and range as cut (Å) | Relaxed (Å) |
| --- | --- | --- | --- |
| Co–Ga | 23 | 2.436 (2.30 to 2.54) | 2.436 (2.31 to 2.64) |
| Co–Zn | 6 | 2.520 (2.47 to 2.57) | 2.516 (2.44 to 2.59) |
| Ga–Ga | 49 | 2.839 (2.41 to 3.20) | 2.942 (2.42 to 4.09) |
| Ga–Zn | 40 | 2.704 (2.48 to 3.22) | 2.729 (2.43 to 3.39) |
| Zn–Zn | 4 | 2.670 (2.55 to 2.88) | 2.685 (2.44 to 3.12) |

The surface stress f is the face's pull on the crystal along it. VASP printed these stresses for the slab's lowest point and then for the crystal, where a negative one is tension. x and y are those of the coordinates above, in which the surface cell's edges are (6.412, 0.000) and (−0.654, 13.083) Å.

```
  Direction    XX          YY          ZZ          XY          YZ          ZX
  in kB      -9.42064   -19.62932    -3.01471     0.49430     0.43273     0.28584

  Direction    XX          YY          ZZ          XY          YZ          ZX
  in kB      -6.08417    -6.00847   -14.62693    -0.38806     1.60602     0.64710
```

With the slab's cell of 1925.9 Å³, and the 783.7 Å³ that its atoms fill in the crystal, f = −0.01 (σ_slab V_slab − σ_crystal V_crystal)/2A in N/m. So f_xx = −0.01 × (−9.421 × 1925.9 − (−6.084) × 783.7)/(2 × 83.88) = 0.80 N/m, and likewise f_yy = 1.97 and f_xy = −0.07. Its principal values are 0.79 and 1.98 N/m. A positive value means that the face would shrink, and each is the mean of the slab's two sides.

By Tersoff and Hamann's rule, an STM's current follows the density of the states between the Fermi level and the bias, at the tip. The tip is set to follow the density that those states have on average 2.5 Å above the outermost atom, or 8 times their largest near 5 Å if that is more. From VASP's partial densities the program returned:

| States | Window on the slab's zero (eV) | Levels in it | Density followed (e/Å³) | Lowest and highest tip (Å) | Corrugation (Å) |
| --- | --- | --- | --- | --- | --- |
| filled | −0.06 to 0.44 | 33 | 1.96e−04 | 0.92 and 3.12 | 2.20 |
| empty | 0.44 to 0.94 | 35 | 2.43e−04 | 1.00 and 3.12 | 2.12 |

The tip is kept between −2.0 and 5 Å. An image that rests on few levels depends on the k-mesh.

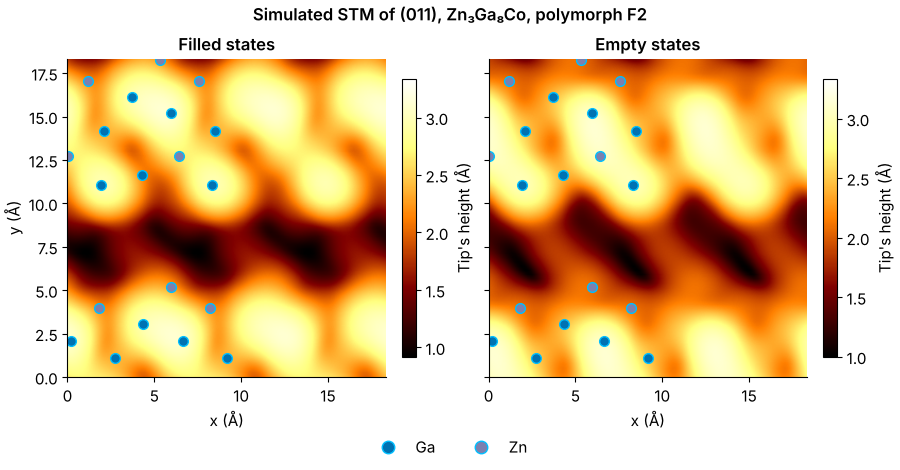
The (011) slab's upper side in a simulated constant-current STM, from its filled and empty states within 0.5 eV of the Fermi level. Heights are from the outermost atom, and the atoms within 1.2 Å of that are marked in the left half.

## What the slabs give

| Face | DFT (J/m²) | PET-MAD (J/m²) | Ratio | 2γ in DFT (meV/Å²) |
| --- | --- | --- | --- | --- |
| (011) | 1.058 | 1.127 | 0.94 | 132.1 |

The errors of (011) in J/m² are 0.008 for further relaxation and 0.050 for the thickness, which combine as √(0.008² + 0.050²) = 0.051. The error bars cover further relaxation and the thickness. They don't cover the mesh or the functional's own error.

The least work that parts the crystal along (011) is that of making two faces, 2γ = 2.117 J/m², or less once the slab is fully relaxed.

## Result

The one face calculated in r²SCAN+rVV10, (011), has 1.06 ± 0.05 J/m², with Ga and Zn outermost on top and Ga below. Its cut breaks 17 Ga–Ga bonds, 11 Ga–Zn bonds, 2 Co–Ga bonds and 2 Zn–Zn bonds in each surface cell. Making two such faces takes at most 2γ = 2.12 J/m², or 132 meV/Å². PET-MAD gives 1.13 for it. The error bars cover further relaxation and the thickness. They don't cover the mesh or the functional's own error. In PET-MAD the 13 faces run from 1.05 to 1.22 J/m².

By PET-MAD's energies the equilibrium crystal has the most area on (001) (17% of its area), (110) (12%) and (100) (10%), with a mean of 1.13 J/m².

## Limits

The faces are clean, in vacuum and at 0 K, and have the crystal's own composition. A rearrangement that one shake missed, a reconstruction in a larger cell, another termination or adsorbed molecules could lower them. The relaxation of (011) ended with forces of up to 0.23 eV/Å. Its next step was expected to gain 0.008 J/m², and later ones could gain more. (011) has one DFT point, at PET-MAD's geometry. The two sides of (011) differ, so its energy is their mean. F2-567, which stands for 12% of the weight at 300 K, has no slab in DFT. In PET-MAD an atom moves over 2 Å on (111) and (012), which may be a reaction. DFT didn't check that, and the ranking depends on it. (001) has no DFT value, since its run didn't finish. (010) has no DFT value, since its run didn't finish. PET-MAD's lowest face, (001), has no DFT value, so the lowest in DFT may not be the lowest. PET-MAD's test of the thickness didn't settle on (011), so that part of its error bar is unsure.
